# The orderings of KRbV3AgO9 on framework F1

The nominal charges in KRbV3AgO9 are K +1, Rb +1, V +5, Ag +1 and O -2. This lists ways in which its elements can be arranged on one framework, each relaxed, atoms and cell together. These energies come from a learned interatomic potential, not from DFT, and are for static structures at zero pressure.

Framework F1 was taken from state S1. In its cell of 60 atoms, K, Rb and Ag share sites, which gives 34650 arrangements. With the shared sites taken as alike it has space group C2/c, and 12 symmetry operations map the cell on itself. Symmetry leaves 2976 distinct ones, and all were relaxed.

The mean cell, in Å and degrees: a 9.996, b 9.997, c 11.291, α 105.6, β 105.7, γ 65.8
Its other atoms, in fractional coordinates:
V 0.728 0.073 0.941
V 0.601 0.935 0.229
V 0.600 0.270 0.393
V 0.397 0.068 0.772
V 0.067 0.396 0.271
V 0.932 0.267 0.559
V 0.937 0.596 0.725
V 0.731 0.402 0.109
V 0.398 0.732 0.608
V 0.271 0.599 0.893
V 0.270 0.931 0.060
V 0.067 0.730 0.437
O 0.863 0.946 0.013
O 0.729 0.800 0.158
O 0.463 0.397 0.323
O 0.268 0.201 0.843
O 0.568 0.020 0.883
O 0.650 0.098 0.283
O 0.431 0.983 0.118
O 0.676 0.243 0.051
O 0.784 0.096 0.827
O 0.580 0.882 0.346
O 0.217 0.904 0.175
O 0.750 0.459 0.993
O 0.202 0.268 0.341
O 0.057 0.129 0.489
O 0.803 0.724 0.653
O 0.607 0.538 0.185
O 0.904 0.346 0.215
O 0.988 0.425 0.615
O 0.762 0.321 0.449
O 0.019 0.567 0.381
O 0.119 0.417 0.153
O 0.905 0.216 0.675
O 0.548 0.248 0.510
O 0.093 0.783 0.322
O 0.532 0.605 0.680
O 0.399 0.465 0.822
O 0.134 0.061 0.992
O 0.936 0.864 0.503
O 0.235 0.684 0.551
O 0.319 0.763 0.947
O 0.099 0.647 0.784
O 0.348 0.904 0.717
O 0.454 0.752 0.492
O 0.253 0.546 0.011
O 0.882 0.574 0.840
O 0.417 0.121 0.655
The shared sites:
1 0.940 0.054 0.251
2 0.355 0.647 0.252
3 0.650 0.355 0.752
4 0.062 0.943 0.751
5 0.610 0.724 0.918
6 0.389 0.275 0.084
7 0.724 0.615 0.419
8 0.280 0.391 0.581
9 0.985 0.684 0.080
10 0.013 0.313 0.916
11 0.313 0.015 0.416
12 0.686 0.985 0.587

Each line gives the elements on the shared sites in that order, the space group before relaxing if it isn't P1, the number of arrangements that symmetry makes the same as this one, the relaxed volume in Å³/atom, and the energy in meV per atom above the lowest state of KRbV3AgO9 that the search found. These are the 100 lowest of the 2976, in no order.

Rb K Ag K Rb Rb Rb K Ag Ag Ag K, ×12, 15.95, +1.8
Rb K Ag Rb Rb K K Rb K Ag Ag Ag, ×12, 15.93, +1.7
K Ag Rb K Rb Rb K Rb Ag Ag K Ag, ×12, 15.99, +5.4
Rb K Ag Rb K K Rb Rb K Ag Ag Ag, ×12, 15.93, +1.5
K Ag Ag Rb Rb Rb Rb K Ag K K Ag, C2, ×6, 15.96, +2.7
Rb K Ag Rb K K Rb K Ag Ag Ag Rb, ×12, 15.99, +6.3
K Ag Ag Rb K Rb Rb K Rb Ag Ag K, C2, ×6, 15.98, +6.0
Rb Rb Ag K Rb Rb K K Ag Ag Ag K, ×12, 15.99, +6.4
Rb Rb Ag K K Rb Rb K Ag Ag Ag K, ×12, 15.99, +6.8
Rb K Ag Rb Rb K K K Ag Ag Ag Rb, ×12, 15.99, +5.8
K Ag K Rb Rb Rb Rb K Ag Ag K Ag, ×12, 15.97, +2.6
Rb Ag Ag Rb K K Rb K Ag Ag Rb K, ×12, 15.97, +5.4
Rb Ag Rb K Rb K Rb K Ag Ag Ag K, ×12, 15.96, +4.5
K Ag K K Rb Rb Rb Rb Ag K Ag Ag, ×12, 15.94, +1.4
Rb Ag Ag K Rb K K Rb Rb Ag Ag K, C2, ×6, 15.99, +5.9
Rb Ag K Rb Ag Rb Rb K Ag K K Ag, ×12, 16.02, +10.1
Rb Ag Ag K K K Rb Rb Rb Ag Ag K, ×12, 15.97, +5.2
K Ag Ag K Rb Rb Rb Rb Ag K K Ag, Cc, ×6, 15.96, +2.6
Rb K Ag Rb K Rb K Rb Ag Ag Ag K, C2, ×6, 15.97, +3.2
Rb Ag Ag Rb Ag K Rb Rb K K K Ag, ×12, 16.00, +9.0
Rb K Ag K K Rb Rb K Rb Ag Ag Ag, ×12, 15.97, +6.3
Rb Ag Ag Rb K K Rb K Rb Ag Ag K, ×12, 15.96, +3.6
Rb K Ag K Rb Rb K K Rb Ag Ag Ag, ×12, 15.97, +6.4
Rb Ag Ag K K Rb K K Rb Ag Ag Rb, ×12, 16.02, +9.1
K Ag K Rb Rb Rb Rb K Ag K Ag Ag, ×12, 15.94, +2.6
Rb Ag Ag Rb Ag Rb K Rb K K K Ag, ×12, 16.02, +8.7
Rb Ag Ag K K K Rb K Ag Rb Ag Rb, ×12, 16.02, +9.7
Rb Rb Ag Rb K K K Rb Ag Ag Ag K, ×12, 16.02, +7.6
Rb Ag Ag Rb K Rb Ag Rb K K K Ag, ×12, 16.02, +9.3
K K K K Rb Rb Rb Rb Ag Ag Ag Ag, C2/c, ×3, 15.93, 0.0
Rb Rb Ag K Rb K K K Rb Ag Ag Ag, ×12, 15.98, +9.0
Rb Ag Ag K Rb K K K Rb Ag Ag Rb, C2, ×6, 16.00, +7.3
Rb Ag Ag K K K Rb K Rb Ag Ag Rb, P-1, ×6, 15.99, +7.1
Rb Rb Ag K K K Rb K Rb Ag Ag Ag, ×12, 16.00, +9.0
Rb Ag Ag Rb K Rb K K Rb Ag Ag K, ×12, 15.98, +5.5
Rb K Ag K Rb K Rb K Rb Ag Ag Ag, ×12, 15.96, +5.1
Rb Ag K K Rb Rb Rb K Ag Ag Ag K, P-1, ×6, 15.91, +0.6
Rb Ag Ag Rb K Rb K K Ag Ag Rb K, ×12, 15.95, +4.2
Rb K Ag Rb K Rb K K Ag Ag Ag Rb, ×12, 16.00, +6.8
Rb Rb Ag K Rb K Rb K Ag Ag Ag K, ×12, 16.00, +6.0
Rb K Ag Rb K Rb K Rb K Ag Ag Ag, P-1, ×6, 15.94, +2.5
Rb Ag Ag K K Rb K Rb Rb Ag Ag K, ×12, 16.00, +7.1
Rb K Ag Rb K K K Rb Rb Ag Ag Ag, ×12, 15.97, +5.5
Rb Ag K K Rb Rb K Rb Ag Ag K Ag, C2, ×6, 15.95, +2.0
Rb Ag Rb K Rb Rb K K Ag Ag Ag K, ×12, 15.95, +4.5
Rb K Rb Rb K K Rb K Ag Ag Ag Ag, ×12, 16.01, +6.9
Rb Ag Rb K K Rb Rb K Ag Ag Ag K, ×12, 15.95, +4.4
Rb K Ag Rb K K Rb K Rb Ag Ag Ag, ×12, 15.96, +5.2
Rb Ag Ag K Rb Rb K K Rb Ag Ag K, C2, ×6, 15.97, +5.3
K Rb Ag Rb K Rb Rb K Ag Ag Ag K, ×12, 15.99, +7.0
Rb Ag Ag K K Rb Rb K Rb Ag Ag K, ×12, 15.97, +5.5
Rb K Ag Rb Rb K K K Rb Ag Ag Ag, ×12, 15.96, +5.2
Rb Ag Ag Rb K K K K Rb Ag Ag Rb, Cc, ×6, 15.99, +7.2
Rb Rb Ag Rb K K K K Rb Ag Ag Ag, ×12, 16.02, +9.4
Rb Rb Ag K Rb K K Rb Ag Ag Ag K, ×12, 16.02, +7.0
K Ag Ag Rb Rb K Rb Rb Ag K K Ag, P-1, ×6, 15.95, +2.5
K Ag K Rb Rb K Rb Rb Ag Ag K Ag, ×12, 15.96, +2.9
Rb Rb Ag K K K Rb Rb Ag Ag Ag K, ×12, 16.00, +7.0
Rb Ag Ag K K Rb Rb K Ag Rb Ag K, ×12, 15.98, +6.0
Rb Ag Ag Rb K K K K Ag Rb Ag Rb, C2, ×6, 16.02, +9.0
Rb Ag Ag K Ag Rb Rb Rb K K K Ag, ×12, 16.02, +9.9
Rb Ag Ag K K K K Rb Rb Ag Ag Rb, ×12, 16.02, +9.6
Rb Rb Ag K K K K Rb Rb Ag Ag Ag, ×12, 16.02, +9.7
Rb Ag Rb Rb K Rb K K Ag Ag Ag K, ×12, 15.98, +5.9
Rb K Ag K Rb Ag Rb Rb K Ag Ag K, ×12, 16.04, +10.0
K Ag K Rb Rb K Rb Rb Ag K Ag Ag, ×12, 15.94, +2.3
Rb Ag Rb K Rb K K K Ag Ag Ag Rb, ×12, 15.99, +8.3
Rb K Ag K K K Rb Rb Rb Ag Ag Ag, ×12, 15.96, +5.4
Rb K Ag K Rb K K Rb Rb Ag Ag Ag, ×12, 15.97, +6.0
Rb Ag Rb K K K Rb K Ag Ag Ag Rb, ×12, 15.99, +7.9
Rb K Ag Rb Rb K Rb K Ag Ag Ag K, ×12, 15.96, +1.9
Rb Ag Ag Rb K K K K Ag Ag Rb Rb, P-1, ×6, 15.98, +7.6
Rb K Ag K K Rb Rb K Ag Ag Ag Rb, ×12, 15.99, +6.4
Rb Rb Ag Rb Rb K K K Ag Ag Ag K, ×12, 16.01, +6.6
Rb Rb Ag Rb K K Rb K Ag Ag Ag K, ×12, 16.00, +7.1
Rb K Ag K Rb Rb K K Ag Ag Ag Rb, ×12, 15.99, +5.9
K K Ag Rb K Rb Rb K Rb Ag Ag Ag, ×12, 15.97, +6.0
Rb Ag Ag K K Rb Rb K Ag Ag Rb K, ×12, 15.96, +5.6
Rb Ag Ag Rb K K K Rb Rb Ag Ag K, ×12, 15.98, +5.3
Rb Ag Rb K K Rb K K Ag Ag Ag Rb, P-1, ×6, 15.99, +8.2
Rb K Ag K K Rb K Rb Rb Ag Ag Ag, ×12, 15.98, +6.9
Rb Ag Rb Rb Rb K K K Ag Ag Ag K, ×12, 15.97, +5.9
Rb K Rb K K Rb Rb K Ag Ag Ag Ag, C2, ×6, 15.97, +4.9
K Ag K Rb Rb Rb K Rb Ag K Ag Ag, P-1, ×6, 15.94, +2.1
K Ag K Rb K Rb Rb Rb Ag K Ag Ag, ×12, 15.93, +1.6
Rb Ag Rb Rb K K Rb K Ag Ag Ag K, ×12, 15.98, +5.7
Rb Rb Ag Rb K Rb K K Ag Ag Ag K, ×12, 16.01, +7.5
Rb K Ag K Rb K Rb K Ag Ag Ag Rb, ×12, 15.99, +5.4
Rb Rb Ag K Rb K K K Ag Ag Ag Rb, ×12, 16.02, +10.1
Rb K Ag Rb K Rb Rb K Ag Ag Ag K, ×12, 15.96, +2.9
Rb K Ag Rb Rb Rb K K Ag Ag Ag K, ×12, 15.95, +2.2
Rb K Ag Rb K Rb K K Rb Ag Ag Ag, ×12, 15.98, +6.6
Rb Ag Ag K Rb K Rb K Rb Ag Ag K, ×12, 15.96, +3.7
K Ag K K Rb Rb K Rb Ag Ag Rb Ag, ×12, 15.99, +5.6
Rb Rb Ag K K Rb K Rb Ag Ag Ag K, ×12, 16.01, +7.4
Rb Ag Ag Rb K Ag Rb Rb K K K Ag, ×12, 16.00, +9.8
K Ag Ag Rb K Rb Rb Rb Ag K K Ag, ×12, 15.94, +1.5
K Ag Ag Rb Rb Rb K Rb Ag K K Ag, ×12, 15.94, +1.2
K Ag K Rb K Rb Rb Rb Ag Ag K Ag, C2, ×6, 15.97, +2.4
Ag K K Rb Rb K Rb Rb Ag Ag Ag K, ×12, 16.00, +10.3

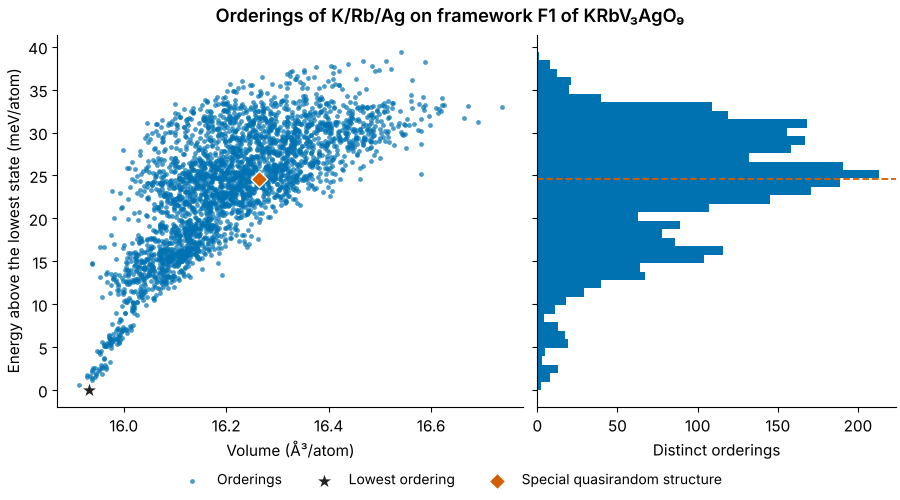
The 2,976 distinct orderings of K/Rb/Ag in the 60-atom cell of framework F1 lie from 0.0 to +39.4 meV/atom once relaxed. The special quasirandom structure lies at +24.6. The mean over all arrangements is +23.8.
